# Field gradients at the nuclei: MoXeO3, polymorph S227

The nominal charges in MoXeO3 are Mo +4, Xe +2 and O -2.

A nucleus with a spin above 1/2 isn't spherical, so its energy depends on its direction in the gradient of the electric field at its site. That gradient is a traceless tensor, zero at a cubic site, and comes mostly from the atom's own p and d electrons close to the nucleus. It is therefore a sensitive mark of how a site is bonded. Its principal values are ordered so that |Vxx| ≤ |Vyy| ≤ |Vzz|, and it is described by Vzz and the asymmetry η = |Vxx − Vyy|/|Vzz|. The sign of Vzz means little where η is near 1.

VASP finds the tensor from the all-electron density that the PAW method rebuilds inside each atom. The structures are held as they were relaxed in r²SCAN+rVV10, and the dispersion term, which hardly touches the density, is left out here. Each run is made in r²SCAN and again in LAK, a meta-GGA of another design, and the difference is the error bar. Each functional has its own zero of total energy, so the two energies can't be compared. The bar shows how far a value hangs on the functional, and leaves out the error of the structure, vibrations and spin–orbit coupling. Like atoms' values are averaged. A gradient under 0.005×10²¹ V/m² is within the numerical noise, and gets no η or coupling.

The coupling C_Q = eQVzz/h sets the levels of H = h C_Q [3Iz² − I(I + 1) + η(Ix² − Iy²)]/(4I(2I − 1)), whose transitions in no magnetic field are the lines of quadrupole resonance. Nuclear constants, which are inputs: ¹⁷O, spin 5/2, Q = -25.6 mb; ⁹⁵Mo, spin 5/2, Q = -22 mb; ¹³¹Xe, spin 3/2, Q = -114 mb.

Polymorph S227 has the space group P21/c and 40 atoms in its cell.

For reference, MoO3 and Xe are relaxed in the same way and put through the same calculation. They made up the lowest mixture of competing phases at 0 K in the learned potential of the structure search. DFT may favour another mixture, so a sample that split could hold other phases, with other spectra.

## MoXeO3, polymorph S227

Within 0.02 Å its space group is P21/c, and its cell of 40 atoms has these vectors in Å, which fix x, y and z: a₁ = (0.0000, 6.8255, 0.0000); a₂ = (-0.8295, 0.0000, 7.8647); a₃ = (16.4251, 0.0000, 0.0250). Each atom's number in VASP's tables for this cell (a supercell has its own), its site and its fractional coordinates are:

```
  1 O1    0.47660 0.18831 0.86212
  2 O2    0.97867 0.74872 0.13846
  3 O3    0.75090 0.17496 0.73934
  4 O3    0.24910 0.82504 0.26066
  5 O4    0.20340 0.98944 0.91122
  6 O4    0.79660 0.01056 0.08878
  7 O1    0.52340 0.81169 0.13788
  8 O2    0.02133 0.25128 0.86154
  9 O5    0.21623 0.03854 0.14402
 10 O5    0.78377 0.96146 0.85598
 11 O6    0.25126 0.75935 0.01930
 12 O6    0.74874 0.24065 0.98070
 13 O2    0.47867 0.75128 0.86154
 14 O1    0.97660 0.31169 0.13788
 15 O3    0.74910 0.67496 0.73934
 16 O3    0.25090 0.32504 0.26066
 17 O4    0.29660 0.48944 0.91122
 18 O4    0.70340 0.51056 0.08878
 19 O2    0.52133 0.24872 0.13846
 20 O1    0.02340 0.68831 0.86212
 21 O5    0.28377 0.53854 0.14402
 22 O5    0.71623 0.46146 0.85598
 23 O6    0.24874 0.25935 0.01930
 24 O6    0.75126 0.74065 0.98070
 25 Mo1   0.75686 0.22414 0.08508
 26 Mo1   0.24314 0.77586 0.91492
 27 Mo2   0.75523 0.17550 0.84122
 28 Mo2   0.24477 0.82450 0.15878
 29 Mo1   0.74314 0.72414 0.08508
 30 Mo1   0.25686 0.27586 0.91492
 31 Mo2   0.74477 0.67550 0.84122
 32 Mo2   0.25523 0.32450 0.15878
 33 Xe1   0.74058 0.88157 0.54653
 34 Xe1   0.25942 0.11843 0.45347
 35 Xe2   0.76695 0.07438 0.30925
 36 Xe2   0.23305 0.92562 0.69075
 37 Xe1   0.75942 0.38157 0.54653
 38 Xe1   0.24058 0.61843 0.45347
 39 Xe2   0.73305 0.57438 0.30925
 40 Xe2   0.26695 0.42562 0.69075
```

| Site | Atoms in the cell | Neighbours (within 1.2 times either atom's nearest, as they are or scaled by covalent radii, with no atom but hydrogen between; a cation among anions lists only those) |
| --- | --- | --- |
| O1 | 4 | 2 Mo at 1.83–1.93 Å; 2 Xe at 3.71–3.82 Å |
| O2 | 4 | 2 Mo at 1.83–1.93 Å; 2 Xe at 3.66–3.89 Å |
| O3 | 4 | 1 Mo at 1.67 Å; 6 Xe at 3.71–4.16 Å |
| O4 | 4 | 1 Mo at 1.72 Å; 1 Xe at 3.61 Å |
| O5 | 4 | 1 Mo at 1.75 Å; 1 Xe at 4.09 Å |
| O6 | 4 | 1 Mo at 1.73 Å |
| Mo1 | 4 | 4 O at 1.72–1.83 Å |
| Mo2 | 4 | 4 O at 1.67–1.93 Å |
| Xe1 | 4 | 2 O at 3.71–3.73 Å |
| Xe2 | 4 | 10 O at 3.61–4.16 Å |

The main run is in r²SCAN, on a 4×3×2 mesh of k-points. Its settings, its last cycles and its gradients are:

```
ENCUT = 600
LASPH = True
EDIFF = 8e-06
ISMEAR = 0
SIGMA = 0.03
METAGGA = R2SCAN
LEFG = True

       N       E                     dE             d eps       ncg     rms          rms(c)
DAV:   9    -0.615341517268E+03    0.11050E-04   -0.44006E-05  4840   0.320E-02    0.227E-02
DAV:  10    -0.615341504259E+03    0.13009E-04   -0.26579E-05  4104   0.260E-02    0.533E-03
DAV:  11    -0.615341503624E+03    0.63479E-06   -0.25016E-05  4096   0.164E-02
   1 F= -.61534150E+03 E0= -.61534150E+03  d E =-.643532E-20

Electric field gradients (V/A^2)
---------------------------------------------------------------------
 ion       V_xx      V_yy      V_zz      V_xy      V_xz      V_yz
---------------------------------------------------------------------
   1     -21.561    53.884   -32.324   -25.070    13.837   -11.560
   2     -19.956    57.047   -37.091    25.897    10.184    11.655
   3     -34.720    41.834    -7.114    -1.847    -0.793     4.524
   4     -34.720    41.834    -7.114    -1.847    -0.793     4.524
   5     -21.631    13.453     8.179     2.987    -5.073     6.858
   6     -21.631    13.453     8.179     2.987    -5.073     6.858
   7     -21.561    53.884   -32.324   -25.070    13.837   -11.560
   8     -19.956    57.047   -37.091    25.897    10.184    11.655
   9     -47.150    29.066    18.084    -0.258   -11.913     5.500
  10     -47.150    29.066    18.084    -0.258   -11.913     5.500
  11      30.747     1.887   -32.635     1.799    -3.468     5.828
  12      30.747     1.887   -32.635     1.799    -3.468     5.828
  13     -19.956    57.047   -37.091   -25.897    10.184   -11.655
  14     -21.561    53.884   -32.324    25.070    13.837    11.560
  15     -34.720    41.834    -7.114     1.847    -0.793    -4.524
  16     -34.720    41.834    -7.114     1.847    -0.793    -4.524
  17     -21.631    13.453     8.179    -2.987    -5.073    -6.858
  18     -21.631    13.453     8.179    -2.987    -5.073    -6.858
  19     -19.956    57.047   -37.091   -25.897    10.184   -11.655
  20     -21.561    53.884   -32.324    25.070    13.837    11.560
  21     -47.150    29.066    18.084     0.258   -11.913    -5.500
  22     -47.150    29.066    18.084     0.258   -11.913    -5.500
  23      30.747     1.887   -32.635    -1.799    -3.468    -5.828
  24      30.747     1.887   -32.635    -1.799    -3.468    -5.828
  25       7.423   -32.178    24.755    -3.657    14.996    -8.764
  26       7.423   -32.178    24.755    -3.657    14.996    -8.764
  27       0.559   -35.801    35.242    -5.063    44.425   -14.670
  28       0.559   -35.801    35.242    -5.063    44.425   -14.670
  29       7.423   -32.178    24.755     3.657    14.996     8.764
  30       7.423   -32.178    24.755     3.657    14.996     8.764
  31       0.559   -35.801    35.242     5.063    44.425    14.670
  32       0.559   -35.801    35.242     5.063    44.425    14.670
  33      10.507    12.212   -22.719    -5.064     4.295     2.218
  34      10.507    12.212   -22.719    -5.064     4.295     2.218
  35      23.667    -8.290   -15.377    -6.522    -7.210    -0.963
  36      23.667    -8.290   -15.377    -6.522    -7.210    -0.963
  37      10.507    12.212   -22.719     5.064     4.295    -2.218
  38      10.507    12.212   -22.719     5.064     4.295    -2.218
  39      23.667    -8.290   -15.377     6.522    -7.210     0.963
  40      23.667    -8.290   -15.377     6.522    -7.210     0.963
```

For an error bar it is repeated in LAK, on a 4×3×2 mesh of k-points. Its settings, its last cycles and its gradients are:

```
ENCUT = 600
LASPH = True
EDIFF = 8e-06
ISMEAR = 0
SIGMA = 0.03
METAGGA = LAK
LEFG = True

       N       E                     dE             d eps       ncg     rms          rms(c)
DAV:   9     0.225369542485E+03    0.32089E-04   -0.73803E-05  6008   0.398E-02    0.200E-02
DAV:  10     0.225369554006E+03    0.11521E-04   -0.26206E-05  4176   0.271E-02    0.790E-03
DAV:  11     0.225369559006E+03    0.50000E-05   -0.76989E-06  3096   0.153E-02
   1 F= 0.22536956E+03 E0= 0.22536956E+03  d E =-.151557E-14

Electric field gradients (V/A^2)
---------------------------------------------------------------------
 ion       V_xx      V_yy      V_zz      V_xy      V_xz      V_yz
---------------------------------------------------------------------
   1     -21.235    53.468   -32.233   -25.074    14.165   -11.927
   2     -19.348    56.870   -37.522    26.164    10.171    10.934
   3     -27.125    37.045    -9.920    -1.706    -0.024     4.333
   4     -27.125    37.045    -9.920    -1.706    -0.024     4.333
   5     -22.233    12.433     9.800     3.139    -5.259     4.827
   6     -22.233    12.433     9.800     3.139    -5.259     4.827
   7     -21.235    53.468   -32.233   -25.074    14.165   -11.927
   8     -19.348    56.870   -37.522    26.164    10.171    10.934
   9     -46.405    27.054    19.351    -0.214   -12.749     4.045
  10     -46.405    27.054    19.351    -0.214   -12.749     4.045
  11      33.088     0.343   -33.430     2.013    -4.492     5.951
  12      33.088     0.343   -33.430     2.013    -4.492     5.951
  13     -19.348    56.870   -37.522   -26.164    10.171   -10.934
  14     -21.235    53.468   -32.233    25.074    14.165    11.927
  15     -27.125    37.045    -9.920     1.706    -0.024    -4.333
  16     -27.125    37.045    -9.920     1.706    -0.024    -4.333
  17     -22.233    12.433     9.800    -3.139    -5.259    -4.827
  18     -22.233    12.433     9.800    -3.139    -5.259    -4.827
  19     -19.348    56.870   -37.522   -26.164    10.171   -10.934
  20     -21.235    53.468   -32.233    25.074    14.165    11.927
  21     -46.405    27.054    19.351     0.214   -12.749    -4.045
  22     -46.405    27.054    19.351     0.214   -12.749    -4.045
  23      33.088     0.343   -33.430    -2.013    -4.492    -5.951
  24      33.088     0.343   -33.430    -2.013    -4.492    -5.951
  25      10.060   -39.539    29.479    -2.869    11.586   -10.591
  26      10.060   -39.539    29.479    -2.869    11.586   -10.591
  27      12.665   -49.670    37.006    -4.101    39.146   -16.002
  28      12.665   -49.670    37.006    -4.101    39.146   -16.002
  29      10.060   -39.539    29.479     2.869    11.586    10.591
  30      10.060   -39.539    29.479     2.869    11.586    10.591
  31      12.665   -49.670    37.006     4.101    39.146    16.002
  32      12.665   -49.670    37.006     4.101    39.146    16.002
  33      15.554    11.556   -27.110    -6.012     5.278     2.724
  34      15.554    11.556   -27.110    -6.012     5.278     2.724
  35      19.531    -1.049   -18.481    -6.810    -6.161    -0.839
  36      19.531    -1.049   -18.481    -6.810    -6.161    -0.839
  37      15.554    11.556   -27.110     6.012     5.278    -2.724
  38      15.554    11.556   -27.110     6.012     5.278    -2.724
  39      19.531    -1.049   -18.481     6.810    -6.161     0.839
  40      19.531    -1.049   -18.481     6.810    -6.161     0.839
```

At Xe2, atom 35 of the table, the tensor's principal values are -8.88, -17.21 and 26.10 V/Å². As 1 V/Å² is 10²⁰ V/m², Vzz = 2.610×10²¹ V/m², and η = |-0.888 − (-1.721)|/2.610 = 0.32. Its coupling is C_Q = eQVzz/h = 0.02418 × (-114) × (2.610) = -7.193 MHz.

| Site | Atoms | Vzz (10²¹ V/m²) | η |
| --- | --- | --- | --- |
| O1 | 4 | +6.384 ± 0.019 | 0.32 ± 0.01 |
| O2 | 4 | +6.687 ± 0.014 | 0.25 ± 0.01 |
| O3 | 4 | +4.230 ± 0.481 | 0.64 ± 0.20 |
| O4 | 4 | -2.294 ± 0.055 | 0.58 ± 0.21 |
| O5 | 4 | -4.926 ± 0.047 | 0.29 ± 0.09 |
| O6 | 4 | -3.381 ± 0.098 | 0.83 ± 0.09 |
| Mo1 | 4 | +3.474 ± 0.642 | 0.93 ± 0.16 |
| Mo2 | 4 | +6.776 ± 0.008 | 0.17 ± 0.38 |
| Xe1 | 4 | -2.350 ± 0.456 | 0.41 ± 0.02 |
| Xe2 | 4 | +2.610 ± 0.373 | 0.32 ± 0.44 |

| Site | Nucleus | C_Q (MHz) | Lines with no applied or hyperfine field (MHz) |
| --- | --- | --- | --- |
| O1 | ¹⁷O | -3.95 ± 0.01 | 0.65, 1.16 |
| O2 | ¹⁷O | -4.14 ± 0.01 | 0.66, 1.23 |
| O3 | ¹⁷O | -2.62 ± 0.30 | 0.54, 0.73 |
| O4 | ¹⁷O | +1.42 ± 0.03 | 0.28, 0.40 |
| O5 | ¹⁷O | +3.05 ± 0.03 | 0.50, 0.90 |
| O6 | ¹⁷O | +2.09 ± 0.06 | 0.49, 0.57 |
| Mo1 | ⁹⁵Mo | -1.85 ± 0.34 | 0.47, 0.49 |
| Mo2 | ⁹⁵Mo | -3.60 ± <0.01 | 0.56, 1.08 |
| Xe1 | ¹³¹Xe | +6.48 ± 1.26 | 3.33 |
| Xe2 | ¹³¹Xe | -7.19 ± 1.03 | 3.66 |

## MoO3, a competing phase

Within 0.02 Å its space group is P21/c, and its cell of 16 atoms has these vectors in Å, which fix x, y and z: a₁ = (0.0000, -5.0075, 0.0000); a₂ = (-5.2422, 0.0000, 0.0271); a₃ = (0.3419, 0.0000, -7.6908). Each atom's number in VASP's tables for this cell (a supercell has its own), its site and its fractional coordinates are:

```
  1 O1    0.55182 0.05516 0.30043
  2 O2    0.64722 0.75380 0.00662
  3 O1    0.44818 0.94484 0.69957
  4 O3    0.54180 0.45619 0.70052
  5 O2    0.85278 0.75380 0.50662
  6 O3    0.45820 0.54381 0.29948
  7 O1    0.94818 0.05516 0.80043
  8 O3    0.04180 0.54381 0.79948
  9 O3    0.95820 0.45619 0.20052
 10 O1    0.05182 0.94484 0.19957
 11 O2    0.35278 0.24620 0.99338
 12 O2    0.14722 0.24620 0.49338
 13 Mo1   0.26775 0.24080 0.70258
 14 Mo1   0.76775 0.75920 0.79742
 15 Mo1   0.73225 0.75920 0.29742
 16 Mo1   0.23225 0.24080 0.20258
```

| Site | Atoms in the cell | Neighbours (within 1.2 times either atom's nearest, as they are or scaled by covalent radii, with no atom but hydrogen between; a cation among anions lists only those) |
| --- | --- | --- |
| O1 | 4 | 2 Mo at 1.79–2.04 Å |
| O2 | 4 | 1 Mo at 1.72 Å |
| O3 | 4 | 2 Mo at 1.78–2.06 Å |
| Mo1 | 4 | 5 O at 1.72–2.06 Å |

The main run is in r²SCAN, on a 5×5×3 mesh of k-points. Its settings, its last cycles and its gradients are:

```
ENCUT = 600
LASPH = True
EDIFF = 3.2e-06
ISMEAR = 0
SIGMA = 0.03
METAGGA = R2SCAN
LEFG = True

       N       E                     dE             d eps       ncg     rms          rms(c)
DAV:   6    -0.212932632466E+03   -0.89444E-04   -0.37339E-04  6136   0.142E-01    0.320E-02
DAV:   7    -0.212932626209E+03    0.62569E-05   -0.49216E-05  5096   0.702E-02    0.272E-02
DAV:   8    -0.212932626588E+03   -0.37954E-06   -0.43517E-06  2976   0.196E-02
   1 F= -.21293263E+03 E0= -.21293263E+03  d E =-.173413E-50

Electric field gradients (V/A^2)
---------------------------------------------------------------------
 ion       V_xx      V_yy      V_zz      V_xy      V_xz      V_yz
---------------------------------------------------------------------
   1       2.611    18.355   -20.966   -34.291    -0.998    -6.386
   2     -14.798    -2.853    17.651     6.058     2.046    10.321
   3       2.611    18.355   -20.966   -34.291    -0.998    -6.386
   4      10.289    15.005   -25.293    22.360     6.669   -11.917
   5     -14.798    -2.853    17.651    -6.058     2.046   -10.321
   6      10.289    15.005   -25.293    22.360     6.669   -11.917
   7       2.611    18.355   -20.966    34.291    -0.998     6.386
   8      10.289    15.005   -25.293   -22.360     6.669    11.917
   9      10.289    15.005   -25.293   -22.360     6.669    11.917
  10       2.611    18.355   -20.966    34.291    -0.998     6.386
  11     -14.798    -2.853    17.651     6.058     2.046    10.321
  12     -14.798    -2.853    17.651    -6.058     2.046   -10.321
  13     -62.087   -30.158    92.245   -19.526    13.308   -11.758
  14     -62.087   -30.158    92.245    19.526    13.308    11.758
  15     -62.087   -30.158    92.245   -19.526    13.308   -11.758
  16     -62.087   -30.158    92.245    19.526    13.308    11.758
```

For an error bar it is repeated in LAK, on a 5×5×3 mesh of k-points. Its settings, its last cycles and its gradients are:

```
ENCUT = 600
LASPH = True
EDIFF = 3.2e-06
ISMEAR = 0
SIGMA = 0.03
METAGGA = LAK
LEFG = True

       N       E                     dE             d eps       ncg     rms          rms(c)
DAV:   6    -0.321094841195E+02    0.40341E-04   -0.18571E-03  5912   0.319E-01    0.788E-02
DAV:   7    -0.321094729676E+02    0.11152E-04   -0.16783E-04  5680   0.100E-01    0.272E-02
DAV:   8    -0.321094737904E+02   -0.82282E-06   -0.20403E-05  4520   0.268E-02
   1 F= -.32109474E+02 E0= -.32109474E+02  d E =-.103655E-12

Electric field gradients (V/A^2)
---------------------------------------------------------------------
 ion       V_xx      V_yy      V_zz      V_xy      V_xz      V_yz
---------------------------------------------------------------------
   1       4.829    16.633   -21.462   -34.804     0.584    -7.640
   2     -15.957    -3.683    19.640     6.213     1.665     6.699
   3       4.829    16.633   -21.462   -34.804     0.584    -7.640
   4       8.900    16.591   -25.491    23.214     4.931   -13.583
   5     -15.957    -3.683    19.640    -6.213     1.665    -6.699
   6       8.900    16.591   -25.491    23.214     4.931   -13.583
   7       4.829    16.633   -21.462    34.804     0.584     7.640
   8       8.900    16.591   -25.491   -23.214     4.931    13.583
   9       8.900    16.591   -25.491   -23.214     4.931    13.583
  10       4.829    16.633   -21.462    34.804     0.584     7.640
  11     -15.957    -3.683    19.640     6.213     1.665     6.699
  12     -15.957    -3.683    19.640    -6.213     1.665    -6.699
  13     -62.084   -33.176    95.260   -18.660    11.446    -2.215
  14     -62.084   -33.176    95.260    18.660    11.446     2.215
  15     -62.084   -33.176    95.260   -18.660    11.446    -2.215
  16     -62.084   -33.176    95.260    18.660    11.446     2.215
```

At Mo1, atom 13 of the table, the tensor's principal values are -23.19, -71.65 and 94.84 V/Å². As 1 V/Å² is 10²⁰ V/m², Vzz = 9.484×10²¹ V/m², and η = |-2.319 − (-7.165)|/9.484 = 0.51. Its coupling is C_Q = eQVzz/h = 0.02418 × (-22) × (9.484) = -5.045 MHz.

| Site | Atoms | Vzz (10²¹ V/m²) | η |
| --- | --- | --- | --- |
| O1 | 4 | +4.595 ± 0.065 | 0.22 ± 0.02 |
| O2 | 4 | +2.243 ± 0.072 | 0.56 ± 0.15 |
| O3 | 4 | +3.547 ± 0.167 | 0.85 ± 0.06 |
| Mo1 | 4 | +9.484 ± 0.135 | 0.51 ± 0.02 |

| Site | Nucleus | C_Q (MHz) | Lines with no applied or hyperfine field (MHz) |
| --- | --- | --- | --- |
| O1 | ¹⁷O | -2.84 ± 0.04 | 0.45, 0.85 |
| O2 | ¹⁷O | -1.39 ± 0.04 | 0.27, 0.40 |
| O3 | ¹⁷O | -2.20 ± 0.10 | 0.53, 0.59 |
| Mo1 | ⁹⁵Mo | -5.05 ± 0.07 | 0.95, 1.45 |

## Xe, a competing phase

Within 0.02 Å its space group is Fm-3m, and its cell of 1 atom has these vectors in Å, which fix x, y and z: a₁ = (0.0000, 3.0654, 3.0654); a₂ = (3.0654, 0.0000, 3.0654); a₃ = (3.0654, 3.0654, 0.0000). Each atom's number in VASP's tables for this cell (a supercell has its own), its site and its fractional coordinates are:

```
  1 Xe1   0.00000 0.00000 0.00000
```

| Site | Atoms in the cell | Neighbours (within 1.2 times either atom's nearest, as they are or scaled by covalent radii, with no atom but hydrogen between; a cation among anions lists only those) |
| --- | --- | --- |
| Xe1 | 1 | 12 Xe at 4.34 Å |

The main run is in r²SCAN, on a 7×7×7 mesh of k-points. Its settings, its last cycles and its gradients are:

```
ENCUT = 600
LASPH = True
EDIFF = 2e-07
ISMEAR = 0
SIGMA = 0.03
METAGGA = R2SCAN
LEFG = True

       N       E                     dE             d eps       ncg     rms          rms(c)
DAV:   4    -0.238501704482E+02   -0.30955E-05   -0.44975E-05  1104   0.240E-02    0.210E-02
DAV:   5    -0.238501741159E+02   -0.36677E-05   -0.25662E-06   832   0.957E-03    0.440E-03
DAV:   6    -0.238501739558E+02    0.16011E-06   -0.21216E-08  1136   0.845E-04
   1 F= -.23850174E+02 E0= -.23850174E+02  d E =-.112037E-10

Electric field gradients (V/A^2)
---------------------------------------------------------------------
 ion       V_xx      V_yy      V_zz      V_xy      V_xz      V_yz
---------------------------------------------------------------------
   1       0.000     0.000    -0.000    -0.000    -0.000    -0.000
```

For an error bar it is repeated in LAK, on a 7×7×7 mesh of k-points. Its settings, its last cycles and its gradients are:

```
ENCUT = 600
LASPH = True
EDIFF = 2e-07
ISMEAR = 0
SIGMA = 0.03
METAGGA = LAK
LEFG = True

       N       E                     dE             d eps       ncg     rms          rms(c)
DAV:   6     0.361127428488E+02    0.21079E-05   -0.55351E-07   992   0.531E-03    0.474E-04
DAV:   7     0.361127434243E+02    0.57546E-06   -0.15743E-08  1056   0.844E-04    0.101E-04
DAV:   8     0.361127433712E+02   -0.53071E-07   -0.20852E-08   816   0.735E-04
   1 F= 0.36112743E+02 E0= 0.36112743E+02  d E =-.193356E-18

Electric field gradients (V/A^2)
---------------------------------------------------------------------
 ion       V_xx      V_yy      V_zz      V_xy      V_xz      V_yz
---------------------------------------------------------------------
   1       0.000     0.000    -0.000    -0.000    -0.000    -0.000
```

Every gradient is under 0.005×10²¹ V/m², which is the numerical noise.

| Site | Atoms | Vzz (10²¹ V/m²) | η |
| --- | --- | --- | --- |
| Xe1 | 1 | +0.000 ± <0.001 | none |

## Pictures

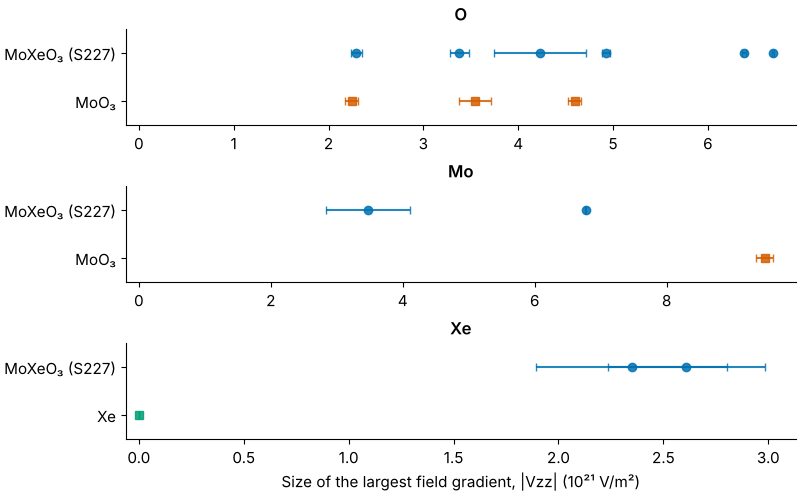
The size of the largest principal field gradient, |Vzz|, at each site of MoXeO3 (S227), as circles, and of its competing phases, as squares, in VASP's r²SCAN. A bar is the change to LAK. Each element has its own scale.

## Wall times

Each is the whole time from the start to the converged result. Like runs can differ several times over from one machine to another.

```
VASP, r²SCAN, field gradients, MoXeO3 (S227), 40 atoms, 600 eV, 4×3×2 k-points: 17.1 min on 16 virtual CPU cores (AMD EPYC)
VASP, LAK, field gradients, MoXeO3 (S227), 40 atoms, 600 eV, 4×3×2 k-points: 27.2 min on 16 virtual CPU cores (Intel(R) Xeon(R) Processor)
VASP, r²SCAN, field gradients, MoO3, 16 atoms, 600 eV, 5×5×3 k-points: 14.4 min on 16 virtual CPU cores (Intel(R) Xeon(R) Processor)
VASP, LAK, field gradients, MoO3, 16 atoms, 600 eV, 5×5×3 k-points: 1.9 min on 16 virtual CPU cores (Intel(R) Xeon(R) Processor @ 2.80GHz)
VASP, r²SCAN, field gradients, Xe, 1 atoms, 600 eV, 7×7×7 k-points: 0.18 min on 16 virtual CPU cores (AMD EPYC)
VASP, LAK, field gradients, Xe, 1 atoms, 600 eV, 7×7×7 k-points: 0.40 min on 16 virtual CPU cores (AMD EPYC)
```

Further known sources of error: the PAW files or their frozen cores.
